# Valence photoemission: Dy3Au4F13, polymorph S1 (part 2 of 2)

Calculated with VASP (r²SCAN).

The nominal charges in Dy3Au4F13 are Dy +3, Au +1 and F -1.

## Dy2Au5F21, a competing phase

In r²SCAN, on a 4×3×3 mesh, the highest filled level is at -0.6702 eV. The settings and the last cycles are below, and then, as a sample of VASP's projections, those of the highest filled band at the first k-point. The atoms are 42 F, 4 Dy, 10 Au, in that order.

```
ENCUT = 500
ISMEAR = 0
SIGMA = 0.03
METAGGA = R2SCAN
LORBIT = 1
RWIGS = 0.85 1.45 1.36

       N       E                     dE             d eps       ncg     rms          rms(c)
DAV:   7    -0.875847633861E+03    0.10488E-03   -0.57124E-05  8664   0.524E-02    0.467E-02
DAV:   8    -0.875847617614E+03    0.16247E-04   -0.31640E-05  8320   0.465E-02
   1 F= -.87584762E+03 E0= -.87584762E+03  d E =-.585954E-20

band   260 # energy   -0.68147005 # occ.  2.00000000
ion      s     py     pz     px    dxy    dyz    dz2    dxz  x2-y2  fy3x2   fxyz   fyz2    fz3   fxz2   fzx2    fx3    tot
    1  0.000  0.001  0.000  0.000  0.000  0.000  0.000  0.000  0.000  0.000  0.000  0.000  0.000  0.000  0.000  0.000  0.001
    2  0.000  0.001  0.000  0.000  0.000  0.000  0.000  0.000  0.000  0.000  0.000  0.000  0.000  0.000  0.000  0.000  0.001
    3  0.000  0.005  0.002  0.001  0.000  0.000  0.000  0.000  0.000  0.000  0.000  0.000  0.000  0.000  0.000  0.000  0.008
    4  0.000  0.005  0.002  0.001  0.000  0.000  0.000  0.000  0.000  0.000  0.000  0.000  0.000  0.000  0.000  0.000  0.008
    5  0.000  0.002  0.003  0.002  0.000  0.000  0.000  0.000  0.000  0.000  0.000  0.000  0.000  0.000  0.000  0.000  0.008
    6  0.000  0.002  0.003  0.002  0.000  0.000  0.000  0.000  0.000  0.000  0.000  0.000  0.000  0.000  0.000  0.000  0.008
    7  0.000  0.001  0.000  0.000  0.000  0.000  0.000  0.000  0.000  0.000  0.000  0.000  0.000  0.000  0.000  0.000  0.001
    8  0.000  0.001  0.000  0.000  0.000  0.000  0.000  0.000  0.000  0.000  0.000  0.000  0.000  0.000  0.000  0.000  0.001
    9  0.000  0.002  0.012  0.012  0.000  0.000  0.000  0.000  0.000  0.000  0.000  0.000  0.000  0.000  0.000  0.000  0.025
   10  0.000  0.002  0.012  0.012  0.000  0.000  0.000  0.000  0.000  0.000  0.000  0.000  0.000  0.000  0.000  0.000  0.025
   11  0.000  0.009  0.005  0.000  0.000  0.000  0.000  0.000  0.000  0.000  0.000  0.000  0.000  0.000  0.000  0.000  0.014
   12  0.000  0.009  0.005  0.000  0.000  0.000  0.000  0.000  0.000  0.000  0.000  0.000  0.000  0.000  0.000  0.000  0.014
   13  0.000  0.003  0.003  0.001  0.000  0.000  0.000  0.000  0.000  0.000  0.000  0.000  0.000  0.000  0.000  0.000  0.007
   14  0.000  0.003  0.003  0.001  0.000  0.000  0.000  0.000  0.000  0.000  0.000  0.000  0.000  0.000  0.000  0.000  0.007
   15  0.000  0.000  0.003  0.001  0.000  0.000  0.000  0.000  0.000  0.000  0.000  0.000  0.000  0.000  0.000  0.000  0.004
   16  0.000  0.000  0.003  0.001  0.000  0.000  0.000  0.000  0.000  0.000  0.000  0.000  0.000  0.000  0.000  0.000  0.004
   17  0.000  0.000  0.009  0.015  0.000  0.000  0.000  0.000  0.000  0.000  0.000  0.000  0.000  0.000  0.000  0.000  0.024
   18  0.000  0.000  0.009  0.015  0.000  0.000  0.000  0.000  0.000  0.000  0.000  0.000  0.000  0.000  0.000  0.000  0.024
   19  0.000  0.006  0.020  0.007  0.000  0.000  0.000  0.000  0.000  0.000  0.000  0.000  0.000  0.000  0.000  0.000  0.034
   20  0.000  0.006  0.020  0.007  0.000  0.000  0.000  0.000  0.000  0.000  0.000  0.000  0.000  0.000  0.000  0.000  0.034
   21  0.000  0.001  0.004  0.000  0.000  0.000  0.000  0.000  0.000  0.000  0.000  0.000  0.000  0.000  0.000  0.000  0.005
   22  0.000  0.001  0.004  0.000  0.000  0.000  0.000  0.000  0.000  0.000  0.000  0.000  0.000  0.000  0.000  0.000  0.005
   23  0.000  0.000  0.002  0.000  0.000  0.000  0.000  0.000  0.000  0.000  0.000  0.000  0.000  0.000  0.000  0.000  0.003
   24  0.000  0.000  0.002  0.000  0.000  0.000  0.000  0.000  0.000  0.000  0.000  0.000  0.000  0.000  0.000  0.000  0.003
   25  0.000  0.011  0.001  0.000  0.000  0.000  0.000  0.000  0.000  0.000  0.000  0.000  0.000  0.000  0.000  0.000  0.012
   26  0.000  0.011  0.001  0.000  0.000  0.000  0.000  0.000  0.000  0.000  0.000  0.000  0.000  0.000  0.000  0.000  0.012
   27  0.000  0.001  0.000  0.000  0.000  0.000  0.000  0.000  0.000  0.000  0.000  0.000  0.000  0.000  0.000  0.000  0.001
   28  0.000  0.001  0.000  0.000  0.000  0.000  0.000  0.000  0.000  0.000  0.000  0.000  0.000  0.000  0.000  0.000  0.001
   29  0.000  0.000  0.005  0.008  0.000  0.000  0.000  0.000  0.000  0.000  0.000  0.000  0.000  0.000  0.000  0.000  0.013
   30  0.000  0.000  0.005  0.008  0.000  0.000  0.000  0.000  0.000  0.000  0.000  0.000  0.000  0.000  0.000  0.000  0.013
   31  0.000  0.000  0.000  0.007  0.000  0.000  0.000  0.000  0.000  0.000  0.000  0.000  0.000  0.000  0.000  0.000  0.008
   32  0.000  0.000  0.000  0.007  0.000  0.000  0.000  0.000  0.000  0.000  0.000  0.000  0.000  0.000  0.000  0.000  0.008
   33  0.000  0.003  0.017  0.023  0.000  0.000  0.000  0.000  0.000  0.000  0.000  0.000  0.000  0.000  0.000  0.000  0.044
   34  0.000  0.003  0.017  0.023  0.000  0.000  0.000  0.000  0.000  0.000  0.000  0.000  0.000  0.000  0.000  0.000  0.044
   35  0.000  0.000  0.000  0.002  0.000  0.000  0.000  0.000  0.000  0.000  0.000  0.000  0.000  0.000  0.000  0.000  0.002
   36  0.000  0.000  0.000  0.002  0.000  0.000  0.000  0.000  0.000  0.000  0.000  0.000  0.000  0.000  0.000  0.000  0.002
   37  0.000  0.003  0.000  0.000  0.000  0.000  0.000  0.000  0.000  0.000  0.000  0.000  0.000  0.000  0.000  0.000  0.003
   38  0.000  0.003  0.000  0.000  0.000  0.000  0.000  0.000  0.000  0.000  0.000  0.000  0.000  0.000  0.000  0.000  0.003
   39  0.000  0.000  0.003  0.005  0.000  0.000  0.000  0.000  0.000  0.000  0.000  0.000  0.000  0.000  0.000  0.000  0.009
   40  0.000  0.000  0.003  0.005  0.000  0.000  0.000  0.000  0.000  0.000  0.000  0.000  0.000  0.000  0.000  0.000  0.009
   41  0.000  0.002  0.001  0.003  0.000  0.000  0.000  0.000  0.000  0.000  0.000  0.000  0.000  0.000  0.000  0.000  0.006
   42  0.000  0.002  0.000  0.002  0.000  0.000  0.000  0.000  0.000  0.000  0.000  0.000  0.000  0.000  0.000  0.000  0.004
   43  0.000  0.000  0.000  0.000  0.000  0.000  0.000  0.000  0.000  0.000  0.000  0.000  0.000  0.000  0.000  0.000  0.001
   44  0.000  0.000  0.000  0.000  0.000  0.000  0.000  0.000  0.000  0.000  0.000  0.000  0.000  0.000  0.000  0.000  0.001
   45  0.000  0.000  0.000  0.000  0.000  0.000  0.000  0.000  0.000  0.000  0.000  0.000  0.000  0.000  0.000  0.000  0.000
   46  0.000  0.000  0.000  0.000  0.000  0.000  0.000  0.000  0.000  0.000  0.000  0.000  0.000  0.000  0.000  0.000  0.000
   47  0.002  0.000  0.000  0.000  0.010  0.001  0.008  0.001  0.000  0.000  0.000  0.000  0.000  0.000  0.000  0.000  0.021
   48  0.002  0.000  0.000  0.000  0.010  0.001  0.008  0.001  0.000  0.000  0.000  0.000  0.000  0.000  0.000  0.000  0.021
   49  0.003  0.000  0.000  0.000  0.033  0.000  0.000  0.001  0.000  0.000  0.000  0.000  0.000  0.000  0.000  0.000  0.037
   50  0.003  0.000  0.000  0.000  0.033  0.000  0.000  0.001  0.000  0.000  0.000  0.000  0.000  0.000  0.000  0.000  0.037
   51  0.000  0.000  0.000  0.000  0.003  0.004  0.030  0.001  0.014  0.000  0.000  0.000  0.000  0.000  0.000  0.000  0.053
   52  0.000  0.000  0.000  0.000  0.003  0.004  0.030  0.001  0.014  0.000  0.000  0.000  0.000  0.000  0.000  0.000  0.053
   53  0.000  0.000  0.000  0.000  0.038  0.011  0.016  0.005  0.001  0.000  0.000  0.000  0.000  0.000  0.000  0.000  0.073
   54  0.000  0.000  0.000  0.000  0.038  0.011  0.016  0.005  0.001  0.000  0.000  0.000  0.000  0.000  0.000  0.000  0.073
   55  0.001  0.000  0.000  0.000  0.010  0.002  0.012  0.006  0.000  0.000  0.000  0.000  0.000  0.000  0.000  0.000  0.031
   56  0.001  0.000  0.000  0.000  0.010  0.002  0.012  0.006  0.000  0.000  0.000  0.000  0.000  0.000  0.000  0.000  0.031
tot    0.013  0.103  0.180  0.175  0.188  0.037  0.134  0.028  0.031  0.000  0.000  0.000  0.000  0.000  0.000  0.000  0.889
```

In LAK, on a 4×3×3 mesh, the highest filled level is at -0.6837 eV. The settings and the last cycles are below, and then, as a sample of VASP's projections, those of the highest filled band at the first k-point. The atoms are 42 F, 4 Dy, 10 Au, in that order.

```
ENCUT = 500
ISMEAR = 0
SIGMA = 0.03
METAGGA = LAK
LORBIT = 1
RWIGS = 0.85 1.45 1.36

       N       E                     dE             d eps       ncg     rms          rms(c)
DAV:   8     0.589168762223E+03    0.21466E-03   -0.56484E-05  8624   0.608E-02    0.298E-02
DAV:   9     0.589168806245E+03    0.44023E-04   -0.35976E-05  8208   0.487E-02
   1 F= 0.58916881E+03 E0= 0.58916881E+03  d E =-.655378-103

band   260 # energy   -0.69472779 # occ.  2.00000000
ion      s     py     pz     px    dxy    dyz    dz2    dxz  x2-y2  fy3x2   fxyz   fyz2    fz3   fxz2   fzx2    fx3    tot
    1  0.000  0.001  0.000  0.000  0.000  0.000  0.000  0.000  0.000  0.000  0.000  0.000  0.000  0.000  0.000  0.000  0.001
    2  0.000  0.001  0.000  0.000  0.000  0.000  0.000  0.000  0.000  0.000  0.000  0.000  0.000  0.000  0.000  0.000  0.001
    3  0.000  0.008  0.003  0.001  0.000  0.000  0.000  0.000  0.000  0.000  0.000  0.000  0.000  0.000  0.000  0.000  0.011
    4  0.000  0.008  0.003  0.001  0.000  0.000  0.000  0.000  0.000  0.000  0.000  0.000  0.000  0.000  0.000  0.000  0.011
    5  0.000  0.002  0.003  0.002  0.000  0.000  0.000  0.000  0.000  0.000  0.000  0.000  0.000  0.000  0.000  0.000  0.007
    6  0.000  0.002  0.003  0.002  0.000  0.000  0.000  0.000  0.000  0.000  0.000  0.000  0.000  0.000  0.000  0.000  0.007
    7  0.000  0.001  0.000  0.000  0.000  0.000  0.000  0.000  0.000  0.000  0.000  0.000  0.000  0.000  0.000  0.000  0.001
    8  0.000  0.001  0.000  0.000  0.000  0.000  0.000  0.000  0.000  0.000  0.000  0.000  0.000  0.000  0.000  0.000  0.001
    9  0.000  0.001  0.011  0.011  0.000  0.000  0.000  0.000  0.000  0.000  0.000  0.000  0.000  0.000  0.000  0.000  0.023
   10  0.000  0.001  0.011  0.011  0.000  0.000  0.000  0.000  0.000  0.000  0.000  0.000  0.000  0.000  0.000  0.000  0.023
   11  0.000  0.005  0.005  0.000  0.000  0.000  0.000  0.000  0.000  0.000  0.000  0.000  0.000  0.000  0.000  0.000  0.010
   12  0.000  0.005  0.005  0.000  0.000  0.000  0.000  0.000  0.000  0.000  0.000  0.000  0.000  0.000  0.000  0.000  0.010
   13  0.000  0.003  0.003  0.001  0.000  0.000  0.000  0.000  0.000  0.000  0.000  0.000  0.000  0.000  0.000  0.000  0.007
   14  0.000  0.003  0.003  0.001  0.000  0.000  0.000  0.000  0.000  0.000  0.000  0.000  0.000  0.000  0.000  0.000  0.007
   15  0.000  0.000  0.003  0.001  0.000  0.000  0.000  0.000  0.000  0.000  0.000  0.000  0.000  0.000  0.000  0.000  0.004
   16  0.000  0.000  0.003  0.001  0.000  0.000  0.000  0.000  0.000  0.000  0.000  0.000  0.000  0.000  0.000  0.000  0.004
   17  0.000  0.000  0.009  0.011  0.000  0.000  0.000  0.000  0.000  0.000  0.000  0.000  0.000  0.000  0.000  0.000  0.020
   18  0.000  0.000  0.009  0.011  0.000  0.000  0.000  0.000  0.000  0.000  0.000  0.000  0.000  0.000  0.000  0.000  0.020
   19  0.000  0.008  0.022  0.008  0.000  0.000  0.000  0.000  0.000  0.000  0.000  0.000  0.000  0.000  0.000  0.000  0.038
   20  0.000  0.008  0.022  0.008  0.000  0.000  0.000  0.000  0.000  0.000  0.000  0.000  0.000  0.000  0.000  0.000  0.038
   21  0.000  0.001  0.005  0.000  0.000  0.000  0.000  0.000  0.000  0.000  0.000  0.000  0.000  0.000  0.000  0.000  0.006
   22  0.000  0.001  0.005  0.000  0.000  0.000  0.000  0.000  0.000  0.000  0.000  0.000  0.000  0.000  0.000  0.000  0.006
   23  0.000  0.001  0.002  0.000  0.000  0.000  0.000  0.000  0.000  0.000  0.000  0.000  0.000  0.000  0.000  0.000  0.003
   24  0.000  0.001  0.002  0.000  0.000  0.000  0.000  0.000  0.000  0.000  0.000  0.000  0.000  0.000  0.000  0.000  0.003
   25  0.000  0.007  0.001  0.000  0.000  0.000  0.000  0.000  0.000  0.000  0.000  0.000  0.000  0.000  0.000  0.000  0.008
   26  0.000  0.007  0.001  0.000  0.000  0.000  0.000  0.000  0.000  0.000  0.000  0.000  0.000  0.000  0.000  0.000  0.008
   27  0.000  0.001  0.000  0.000  0.000  0.000  0.000  0.000  0.000  0.000  0.000  0.000  0.000  0.000  0.000  0.000  0.001
   28  0.000  0.001  0.000  0.000  0.000  0.000  0.000  0.000  0.000  0.000  0.000  0.000  0.000  0.000  0.000  0.000  0.001
   29  0.000  0.000  0.006  0.012  0.000  0.000  0.000  0.000  0.000  0.000  0.000  0.000  0.000  0.000  0.000  0.000  0.018
   30  0.000  0.000  0.006  0.012  0.000  0.000  0.000  0.000  0.000  0.000  0.000  0.000  0.000  0.000  0.000  0.000  0.018
   31  0.000  0.001  0.000  0.011  0.000  0.000  0.000  0.000  0.000  0.000  0.000  0.000  0.000  0.000  0.000  0.000  0.012
   32  0.000  0.001  0.000  0.011  0.000  0.000  0.000  0.000  0.000  0.000  0.000  0.000  0.000  0.000  0.000  0.000  0.012
   33  0.000  0.003  0.018  0.015  0.000  0.000  0.000  0.000  0.000  0.000  0.000  0.000  0.000  0.000  0.000  0.000  0.036
   34  0.000  0.003  0.018  0.015  0.000  0.000  0.000  0.000  0.000  0.000  0.000  0.000  0.000  0.000  0.000  0.000  0.036
   35  0.000  0.001  0.000  0.001  0.000  0.000  0.000  0.000  0.000  0.000  0.000  0.000  0.000  0.000  0.000  0.000  0.002
   36  0.000  0.001  0.000  0.001  0.000  0.000  0.000  0.000  0.000  0.000  0.000  0.000  0.000  0.000  0.000  0.000  0.002
   37  0.000  0.004  0.000  0.000  0.000  0.000  0.000  0.000  0.000  0.000  0.000  0.000  0.000  0.000  0.000  0.000  0.004
   38  0.000  0.004  0.000  0.000  0.000  0.000  0.000  0.000  0.000  0.000  0.000  0.000  0.000  0.000  0.000  0.000  0.004
   39  0.000  0.000  0.003  0.004  0.000  0.000  0.000  0.000  0.000  0.000  0.000  0.000  0.000  0.000  0.000  0.000  0.008
   40  0.000  0.000  0.003  0.004  0.000  0.000  0.000  0.000  0.000  0.000  0.000  0.000  0.000  0.000  0.000  0.000  0.008
   41  0.000  0.003  0.001  0.005  0.000  0.000  0.000  0.000  0.000  0.000  0.000  0.000  0.000  0.000  0.000  0.000  0.009
   42  0.000  0.001  0.000  0.002  0.000  0.000  0.000  0.000  0.000  0.000  0.000  0.000  0.000  0.000  0.000  0.000  0.003
   43  0.000  0.000  0.000  0.000  0.000  0.000  0.000  0.000  0.000  0.000  0.000  0.000  0.000  0.000  0.000  0.000  0.000
   44  0.000  0.000  0.000  0.000  0.000  0.000  0.000  0.000  0.000  0.000  0.000  0.000  0.000  0.000  0.000  0.000  0.000
   45  0.000  0.000  0.000  0.000  0.000  0.000  0.000  0.000  0.000  0.000  0.000  0.000  0.000  0.000  0.000  0.000  0.000
   46  0.000  0.000  0.000  0.000  0.000  0.000  0.000  0.000  0.000  0.000  0.000  0.000  0.000  0.000  0.000  0.000  0.000
   47  0.001  0.000  0.000  0.000  0.007  0.001  0.007  0.001  0.000  0.000  0.000  0.000  0.000  0.000  0.000  0.000  0.017
   48  0.001  0.000  0.000  0.000  0.007  0.001  0.007  0.001  0.000  0.000  0.000  0.000  0.000  0.000  0.000  0.000  0.017
   49  0.004  0.000  0.000  0.000  0.045  0.000  0.000  0.001  0.000  0.000  0.000  0.000  0.000  0.000  0.000  0.000  0.051
   50  0.004  0.000  0.000  0.000  0.045  0.000  0.000  0.001  0.000  0.000  0.000  0.000  0.000  0.000  0.000  0.000  0.051
   51  0.000  0.000  0.000  0.000  0.004  0.005  0.028  0.001  0.012  0.000  0.000  0.000  0.000  0.000  0.000  0.000  0.051
   52  0.000  0.000  0.000  0.000  0.004  0.005  0.028  0.001  0.012  0.000  0.000  0.000  0.000  0.000  0.000  0.000  0.051
   53  0.000  0.000  0.000  0.000  0.023  0.010  0.017  0.005  0.001  0.000  0.000  0.000  0.000  0.000  0.000  0.000  0.056
   54  0.000  0.000  0.000  0.000  0.023  0.010  0.017  0.005  0.001  0.000  0.000  0.000  0.000  0.000  0.000  0.000  0.056
   55  0.001  0.000  0.000  0.000  0.014  0.002  0.014  0.009  0.000  0.000  0.000  0.000  0.000  0.000  0.000  0.000  0.040
   56  0.001  0.000  0.000  0.000  0.014  0.002  0.014  0.009  0.000  0.000  0.000  0.000  0.000  0.000  0.000  0.000  0.040
tot    0.016  0.099  0.191  0.165  0.188  0.035  0.133  0.031  0.029  0.000  0.000  0.000  0.000  0.000  0.000  0.000  0.887
```

The filled states of r²SCAN, per eV and atom, summed from VASP's projections with a Gaussian of standard deviation 0.15 eV, and the two spectra in barns per eV and atom, are below. Rows with next to no filled states are left out.

| Binding energy (eV) | F s | F p | Dy p | Dy d | Au s | Au p | Au d | Au f | At 1.5 keV | At 6 keV |
| --- | --- | --- | --- | --- | --- | --- | --- | --- | --- | --- |
| -0.4 | 0.000 | 0.002 | 0.000 | 0.000 | 0.000 | 0.000 | 0.002 | 0.000 | 82.4 | 2.91 |
| -0.2 | 0.000 | 0.046 | 0.000 | 0.000 | 0.001 | 0.000 | 0.044 | 0.000 | 308 | 10.8 |
| 0.0 | 0.000 | 0.258 | 0.000 | 0.001 | 0.006 | 0.000 | 0.240 | 0.000 | 722 | 25.4 |
| 0.2 | 0.000 | 0.485 | 0.000 | 0.001 | 0.007 | 0.000 | 0.442 | 0.000 | 1170 | 41 |
| 0.4 | 0.000 | 0.568 | 0.001 | 0.002 | 0.005 | 0.000 | 0.533 | 0.000 | 1450 | 50.9 |
| 0.6 | 0.000 | 0.529 | 0.001 | 0.003 | 0.007 | 0.000 | 0.552 | 0.000 | 1500 | 53.2 |
| 0.8 | 0.001 | 0.397 | 0.001 | 0.003 | 0.017 | 0.000 | 0.483 | 0.000 | 1390 | 49.8 |
| 1.0 | 0.001 | 0.312 | 0.001 | 0.002 | 0.031 | 0.000 | 0.405 | 0.001 | 1200 | 43.4 |
| 1.2 | 0.001 | 0.327 | 0.000 | 0.002 | 0.039 | 0.001 | 0.342 | 0.001 | 966 | 34.8 |
| 1.4 | 0.001 | 0.404 | 0.000 | 0.002 | 0.026 | 0.001 | 0.210 | 0.001 | 690 | 24.1 |
| 1.6 | 0.001 | 0.567 | 0.001 | 0.002 | 0.009 | 0.001 | 0.093 | 0.002 | 452 | 14.5 |
| 1.8 | 0.001 | 0.677 | 0.001 | 0.003 | 0.005 | 0.002 | 0.056 | 0.004 | 336 | 9.39 |
| 2.0 | 0.001 | 0.897 | 0.002 | 0.005 | 0.004 | 0.003 | 0.060 | 0.009 | 326 | 8.42 |
| 2.2 | 0.001 | 0.953 | 0.003 | 0.005 | 0.005 | 0.004 | 0.075 | 0.011 | 350 | 9.11 |
| 2.4 | 0.002 | 0.855 | 0.003 | 0.006 | 0.006 | 0.005 | 0.077 | 0.010 | 357 | 9.59 |
| 2.6 | 0.002 | 0.778 | 0.003 | 0.007 | 0.005 | 0.007 | 0.072 | 0.009 | 343 | 9.51 |
| 2.8 | 0.002 | 0.672 | 0.004 | 0.009 | 0.004 | 0.009 | 0.063 | 0.008 | 330 | 9.49 |
| 3.0 | 0.003 | 0.639 | 0.006 | 0.011 | 0.003 | 0.016 | 0.064 | 0.007 | 339 | 10.3 |
| 3.2 | 0.003 | 0.619 | 0.006 | 0.011 | 0.002 | 0.024 | 0.077 | 0.007 | 383 | 12.3 |
| 3.4 | 0.003 | 0.554 | 0.004 | 0.009 | 0.001 | 0.029 | 0.101 | 0.007 | 478 | 16 |
| 3.6 | 0.003 | 0.566 | 0.003 | 0.009 | 0.001 | 0.032 | 0.169 | 0.007 | 644 | 22.2 |
| 3.8 | 0.002 | 0.611 | 0.004 | 0.010 | 0.001 | 0.030 | 0.273 | 0.006 | 826 | 28.7 |
| 4.0 | 0.002 | 0.609 | 0.004 | 0.011 | 0.001 | 0.026 | 0.310 | 0.005 | 917 | 32 |
| 4.2 | 0.002 | 0.555 | 0.003 | 0.011 | 0.001 | 0.022 | 0.288 | 0.004 | 868 | 30.3 |
| 4.4 | 0.001 | 0.440 | 0.002 | 0.009 | 0.001 | 0.016 | 0.235 | 0.003 | 704 | 24.6 |
| 4.6 | 0.001 | 0.239 | 0.001 | 0.004 | 0.001 | 0.008 | 0.132 | 0.002 | 520 | 18.2 |
| 4.8 | 0.001 | 0.115 | 0.000 | 0.001 | 0.002 | 0.002 | 0.103 | 0.000 | 462 | 16.3 |
| 5.0 | 0.001 | 0.185 | 0.001 | 0.002 | 0.003 | 0.001 | 0.207 | 0.000 | 536 | 19 |
| 5.2 | 0.001 | 0.215 | 0.001 | 0.002 | 0.004 | 0.001 | 0.233 | 0.000 | 577 | 20.5 |
| 5.4 | 0.002 | 0.175 | 0.001 | 0.002 | 0.009 | 0.001 | 0.156 | 0.000 | 524 | 18.8 |
| 5.6 | 0.007 | 0.252 | 0.003 | 0.004 | 0.032 | 0.001 | 0.130 | 0.000 | 468 | 17 |
| 5.8 | 0.010 | 0.299 | 0.003 | 0.006 | 0.044 | 0.000 | 0.122 | 0.000 | 449 | 16.4 |
| 6.0 | 0.008 | 0.243 | 0.002 | 0.005 | 0.033 | 0.000 | 0.109 | 0.000 | 483 | 17.5 |
| 6.2 | 0.010 | 0.278 | 0.003 | 0.005 | 0.021 | 0.000 | 0.184 | 0.000 | 574 | 20.4 |
| 6.4 | 0.011 | 0.305 | 0.003 | 0.006 | 0.009 | 0.000 | 0.248 | 0.000 | 611 | 21.5 |
| 6.6 | 0.007 | 0.198 | 0.002 | 0.004 | 0.003 | 0.000 | 0.167 | 0.000 | 502 | 17.6 |
| 6.8 | 0.004 | 0.115 | 0.001 | 0.002 | 0.001 | 0.000 | 0.098 | 0.000 | 314 | 11 |
| 7.0 | 0.001 | 0.038 | 0.000 | 0.001 | 0.000 | 0.000 | 0.033 | 0.000 | 148 | 5.19 |
| 7.2 | 0.000 | 0.004 | 0.000 | 0.000 | 0.000 | 0.000 | 0.003 | 0.000 | 48.5 | 1.7 |
| 19.0 | 0.001 | 0.000 | 0.003 | 0.000 | 0.000 | 0.000 | 0.000 | 0.000 | 45.1 | 2.23 |
| 19.2 | 0.017 | 0.000 | 0.038 | 0.000 | 0.000 | 0.000 | 0.000 | 0.000 | 122 | 6.02 |
| 19.4 | 0.049 | 0.001 | 0.111 | 0.001 | 0.000 | 0.000 | 0.000 | 0.000 | 184 | 9.07 |
| 19.6 | 0.031 | 0.000 | 0.068 | 0.000 | 0.000 | 0.000 | 0.000 | 0.000 | 165 | 8.2 |
| 19.8 | 0.004 | 0.000 | 0.011 | 0.000 | 0.000 | 0.000 | 0.000 | 0.000 | 157 | 8.13 |
| 20.0 | 0.011 | 0.001 | 0.057 | 0.000 | 0.000 | 0.000 | 0.000 | 0.000 | 339 | 18.3 |
| 20.2 | 0.071 | 0.004 | 0.353 | 0.000 | 0.001 | 0.001 | 0.002 | 0.000 | 693 | 37.5 |
| 20.4 | 0.109 | 0.007 | 0.565 | 0.000 | 0.001 | 0.002 | 0.002 | 0.000 | 883 | 47.8 |
| 20.6 | 0.059 | 0.004 | 0.337 | 0.000 | 0.001 | 0.001 | 0.001 | 0.000 | 688 | 37.4 |
| 20.8 | 0.013 | 0.001 | 0.083 | 0.000 | 0.000 | 0.000 | 0.000 | 0.000 | 333 | 18.2 |
| 21.0 | 0.001 | 0.000 | 0.006 | 0.000 | 0.000 | 0.000 | 0.000 | 0.000 | 101 | 5.5 |
| 21.6 | 0.005 | 0.000 | 0.000 | 0.000 | 0.000 | 0.000 | 0.000 | 0.000 | 81.3 | 1.85 |
| 21.8 | 0.098 | 0.001 | 0.001 | 0.000 | 0.000 | 0.002 | 0.002 | 0.001 | 261 | 5.93 |
| 22.0 | 0.357 | 0.002 | 0.003 | 0.000 | 0.002 | 0.006 | 0.006 | 0.003 | 541 | 12.4 |
| 22.2 | 0.512 | 0.002 | 0.009 | 0.001 | 0.002 | 0.007 | 0.007 | 0.003 | 835 | 19.1 |
| 22.4 | 0.681 | 0.002 | 0.012 | 0.002 | 0.003 | 0.009 | 0.008 | 0.004 | 1100 | 25.2 |
| 22.6 | 0.847 | 0.002 | 0.011 | 0.003 | 0.004 | 0.010 | 0.012 | 0.004 | 1310 | 30 |
| 22.8 | 0.944 | 0.002 | 0.015 | 0.003 | 0.007 | 0.008 | 0.018 | 0.003 | 1350 | 31.5 |
| 23.0 | 0.684 | 0.001 | 0.025 | 0.002 | 0.006 | 0.005 | 0.013 | 0.002 | 1220 | 29.9 |
| 23.2 | 0.527 | 0.001 | 0.067 | 0.000 | 0.005 | 0.004 | 0.009 | 0.001 | 1090 | 29.1 |
| 23.4 | 0.571 | 0.001 | 0.122 | 0.000 | 0.005 | 0.004 | 0.009 | 0.001 | 983 | 28.4 |
| 23.6 | 0.417 | 0.001 | 0.101 | 0.000 | 0.005 | 0.002 | 0.006 | 0.001 | 740 | 22.2 |
| 23.8 | 0.125 | 0.000 | 0.031 | 0.000 | 0.002 | 0.000 | 0.002 | 0.000 | 388 | 11.8 |
| 24.0 | 0.010 | 0.000 | 0.002 | 0.000 | 0.000 | 0.000 | 0.000 | 0.000 | 128 | 3.92 |

The peaks at 1.5 keV are below. A peak's place in LAK is the energy that has the same share of the electrons above it.

| Phase | Binding energy (eV) | In LAK (eV) | Height (b/eV per atom) | Made of |
| --- | --- | --- | --- | --- |
| Dy2Au5F21 | 0.6 ± <0.1 | 0.6 | 1500 | Au d 94% |
| Dy2Au5F21 | 4.0 ± 0.1 | 3.9 | 917 | Au d 85% |
| Dy2Au5F21 | 5.2 ± <0.1 | 5.2 | 577 | Au d 92% |
| Dy2Au5F21 | 6.4 ± 0.1 | 6.3 | 611 | Au d 88% |
| Dy2Au5F21 | 20.4 ± 0.1 | 20.3 | 883 | Dy p 86%, F s 13% |
| Dy2Au5F21 | 22.7 ± 0.5 | 23.2 | 1350 | F s 94% |

## Au, a competing phase

In r²SCAN, on a 16×16×16 mesh, the Fermi level is at 8.4047 eV. The settings and the last cycles are below, and then, as a sample of VASP's projections, those of the highest filled band at the first k-point. The atoms are 1 Au, in that order.

```
ENCUT = 500
ISMEAR = 0
SIGMA = 0.1
METAGGA = R2SCAN
LORBIT = 1
RWIGS = 1.36

       N       E                     dE             d eps       ncg     rms          rms(c)
DAV:   6    -0.498871970980E+02   -0.29542E-05   -0.63013E-07  5930   0.192E-02    0.152E-03
DAV:   7    -0.498871971951E+02   -0.97067E-07   -0.12618E-07  3438   0.574E-03
   1 F= -.49887197E+02 E0= -.49886600E+02  d E =-.119536E-02

band    10 # energy    5.03746413 # occ.  2.00000000
ion      s     py     pz     px    dxy    dyz    dz2    dxz  x2-y2  fy3x2   fxyz   fyz2    fz3   fxz2   fzx2    fx3    tot
    1  0.000  0.000  0.000  0.000  0.000  0.000  0.922  0.000  0.011  0.000  0.000  0.000  0.000  0.000  0.000  0.000  0.933
```

In LAK, on a 16×16×16 mesh, the Fermi level is at 8.8358 eV. The settings and the last cycles are below, and then, as a sample of VASP's projections, those of the highest filled band at the first k-point. The atoms are 1 Au, in that order.

```
ENCUT = 500
ISMEAR = 0
SIGMA = 0.1
METAGGA = LAK
LORBIT = 1
RWIGS = 1.36

       N       E                     dE             d eps       ncg     rms          rms(c)
DAV:   6     0.565319766975E+02   -0.15720E-04   -0.30006E-05  7826   0.779E-02    0.438E-03
DAV:   7     0.565319768091E+02    0.11156E-06   -0.20762E-07  3802   0.164E-02
   1 F= 0.56531977E+02 E0= 0.56532601E+02  d E =-.124794E-02

band    10 # energy    5.32888820 # occ.  2.00000000
ion      s     py     pz     px    dxy    dyz    dz2    dxz  x2-y2  fy3x2   fxyz   fyz2    fz3   fxz2   fzx2    fx3    tot
    1  0.000  0.000  0.000  0.000  0.000  0.000  0.934  0.000  0.000  0.000  0.000  0.000  0.000  0.000  0.000  0.000  0.934
```

The filled states of r²SCAN, per eV and atom, summed from VASP's projections with a Gaussian of standard deviation 0.15 eV, and the two spectra in barns per eV and atom, are below. Rows with next to no filled states are left out.

| Binding energy (eV) | Au s | Au p | Au d | Au f | At 1.5 keV | At 6 keV |
| --- | --- | --- | --- | --- | --- | --- |
| -0.4 | 0.000 | 0.000 | 0.001 | 0.000 | 30.7 | 1.31 |
| -0.2 | 0.004 | 0.003 | 0.014 | 0.000 | 118 | 5.04 |
| 0.0 | 0.022 | 0.018 | 0.077 | 0.000 | 286 | 12.2 |
| 0.2 | 0.049 | 0.044 | 0.183 | 0.001 | 437 | 18.7 |
| 0.4 | 0.044 | 0.042 | 0.156 | 0.001 | 435 | 18.6 |
| 0.6 | 0.021 | 0.024 | 0.072 | 0.001 | 339 | 14.5 |
| 0.8 | 0.014 | 0.013 | 0.058 | 0.000 | 346 | 14.4 |
| 1.0 | 0.032 | 0.022 | 0.167 | 0.001 | 511 | 20.7 |
| 1.2 | 0.046 | 0.028 | 0.290 | 0.001 | 647 | 25.9 |
| 1.4 | 0.027 | 0.021 | 0.193 | 0.000 | 672 | 26.4 |
| 1.6 | 0.009 | 0.010 | 0.121 | 0.000 | 1010 | 38.3 |
| 1.8 | 0.011 | 0.009 | 0.552 | 0.001 | 2240 | 83.3 |
| 2.0 | 0.028 | 0.019 | 1.650 | 0.003 | 4070 | 151 |
| 2.2 | 0.022 | 0.017 | 2.299 | 0.004 | 5300 | 195 |
| 2.4 | 0.009 | 0.013 | 1.968 | 0.005 | 5320 | 196 |
| 2.6 | 0.008 | 0.017 | 1.671 | 0.005 | 4750 | 175 |
| 2.8 | 0.011 | 0.020 | 1.398 | 0.005 | 4360 | 161 |
| 3.0 | 0.017 | 0.028 | 1.611 | 0.007 | 4360 | 161 |
| 3.2 | 0.017 | 0.032 | 1.552 | 0.006 | 4540 | 168 |
| 3.4 | 0.021 | 0.039 | 1.767 | 0.008 | 4740 | 176 |
| 3.6 | 0.019 | 0.038 | 1.814 | 0.008 | 4700 | 174 |
| 3.8 | 0.014 | 0.038 | 1.477 | 0.006 | 4400 | 164 |
| 4.0 | 0.023 | 0.050 | 1.419 | 0.006 | 4310 | 161 |
| 4.2 | 0.036 | 0.058 | 1.544 | 0.006 | 4730 | 177 |
| 4.4 | 0.033 | 0.064 | 2.048 | 0.007 | 5460 | 203 |
| 4.6 | 0.031 | 0.062 | 2.290 | 0.007 | 5820 | 217 |
| 4.8 | 0.038 | 0.060 | 1.992 | 0.006 | 5520 | 206 |
| 5.0 | 0.033 | 0.050 | 1.682 | 0.006 | 4950 | 184 |
| 5.2 | 0.022 | 0.045 | 1.590 | 0.006 | 4490 | 167 |
| 5.4 | 0.016 | 0.048 | 1.501 | 0.005 | 4070 | 152 |
| 5.6 | 0.015 | 0.046 | 1.261 | 0.004 | 3600 | 134 |
| 5.8 | 0.022 | 0.039 | 1.060 | 0.003 | 3230 | 121 |
| 6.0 | 0.039 | 0.034 | 1.058 | 0.003 | 3160 | 119 |
| 6.2 | 0.070 | 0.033 | 1.172 | 0.003 | 3310 | 125 |
| 6.4 | 0.112 | 0.035 | 1.261 | 0.003 | 3420 | 131 |
| 6.6 | 0.145 | 0.033 | 1.204 | 0.003 | 3220 | 124 |
| 6.8 | 0.166 | 0.031 | 0.939 | 0.002 | 2640 | 103 |
| 7.0 | 0.162 | 0.025 | 0.560 | 0.001 | 1860 | 74.8 |
| 7.2 | 0.150 | 0.020 | 0.331 | 0.001 | 1170 | 48.9 |
| 7.4 | 0.112 | 0.013 | 0.168 | 0.000 | 677 | 29.7 |
| 7.6 | 0.096 | 0.012 | 0.063 | 0.000 | 363 | 17.3 |
| 7.8 | 0.080 | 0.010 | 0.026 | 0.000 | 193 | 10.3 |
| 8.0 | 0.052 | 0.006 | 0.010 | 0.000 | 114 | 6.82 |
| 8.2 | 0.060 | 0.006 | 0.008 | 0.000 | 83.1 | 5.41 |
| 8.4 | 0.058 | 0.005 | 0.005 | 0.000 | 67.5 | 4.6 |
| 8.6 | 0.040 | 0.003 | 0.002 | 0.000 | 53.8 | 3.8 |
| 8.8 | 0.042 | 0.003 | 0.001 | 0.000 | 44.6 | 3.25 |
| 9.0 | 0.040 | 0.002 | 0.001 | 0.000 | 37.7 | 2.8 |
| 9.2 | 0.028 | 0.001 | 0.000 | 0.000 | 30.3 | 2.29 |
| 9.4 | 0.027 | 0.001 | 0.000 | 0.000 | 23.4 | 1.78 |
| 9.6 | 0.017 | 0.000 | 0.000 | 0.000 | 16.1 | 1.24 |

The peaks at 1.5 keV are below. A peak's place in LAK is the energy that has the same share of the electrons above it.

| Phase | Binding energy (eV) | In LAK (eV) | Height (b/eV per atom) | Made of |
| --- | --- | --- | --- | --- |
| Au | 2.3 ± 0.1 | 2.4 | 5440 | Au d 99% |
| Au | 3.5 ± 0.1 | 3.6 | 4770 | Au d 99% |
| Au | 4.6 ± 0.1 | 4.7 | 5820 | Au d 98% |

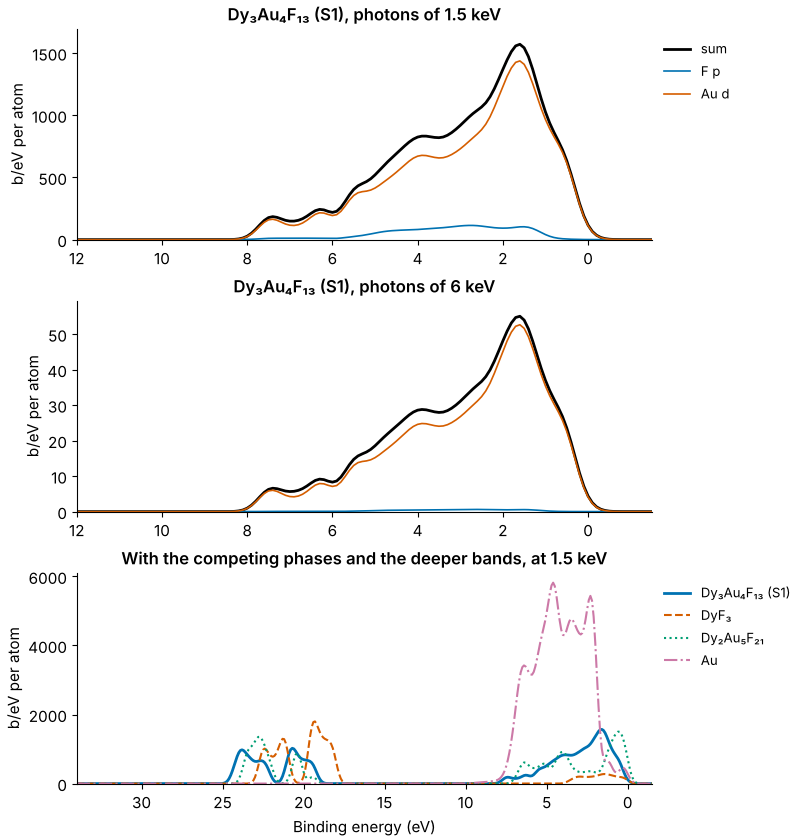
The valence photoemission of Dy3Au4F13 (S1) in r²SCAN without spin–orbit coupling, by orbital at two photon energies, and beside its competing phases. Each crystal's energies are counted from its own valence top, or Fermi level if it has no gap, and lines are drawn 0.6 eV wide. The first two panels are scaled to the upper band, so a deeper peak may run off them.

## Wall times

Each is the whole time from the start to the converged result. Like runs can differ several times over from one machine to another.

```
VASP, r²SCAN, valence states, Dy3Au4F13 (S1), 40 atoms, 500 eV, 6×4×2 k-points: 16.8 min on 16 virtual CPU cores (AMD EPYC)
VASP, LAK, valence states, Dy3Au4F13 (S1), 40 atoms, 500 eV, 6×4×2 k-points: 16.9 min on 16 virtual CPU cores (AMD EPYC)
VASP, r²SCAN, valence states, Dy2Au5F21, 56 atoms, 500 eV, 4×3×3 k-points: 28.6 min on 16 virtual CPU cores (AMD EPYC)
VASP, LAK, valence states, Dy2Au5F21, 56 atoms, 500 eV, 4×3×3 k-points: 27.2 min on 16 virtual CPU cores (AMD EPYC)
VASP, r²SCAN, valence states, Au, 1 atoms, 500 eV, 16×16×16 k-points: 0.32 min on 16 virtual CPU cores (Intel(R) Xeon(R) Processor @ 2.80GHz)
VASP, LAK, valence states, Au, 1 atoms, 500 eV, 16×16×16 k-points: 0.23 min on 16 virtual CPU cores (AMD EPYC)
```
